# Charges and bonding: Y3Ga5B8O24, polymorph F1

The nominal charges in Y3Ga5B8O24 are Y +3, Ga +3, B +3 and O -2.

Values are for ordering F1-1 (P-1) alone. It stands for 100% of this polymorph's weight at 300 K, which includes any orderings that have no DFT of their own.

Bader's analysis divides space at the surfaces across which the electron density has no gradient, so that each nucleus has a basin. The basins were found in the density of all electrons, rebuilt from the projector-augmented waves, with the weights of Yu and Trinkle in critic2. The smooth valence density was then added up in them, since a grid can't resolve the cusps at the nuclei.

The cell has 40 atoms, and these vectors in Å, which fix the axes x, y and z and all fractional coordinates: a₁ = (4.6968, -0.0005, -0.0003); a₂ = (0.0397, 8.1634, -0.0010); a₃ = (0.0333, 2.7890, 10.1081). The density is that of r²SCAN+rVV10 in VASP at 600 eV, on a 4×2×2 mesh of k-points, and is tabulated on a grid of 80×144×180 points.

```
       N       E                     dE             d eps       ncg     rms          rms(c)
DAV:   1    -0.422148799735E+03   -0.42215E+03   -0.81152E+00  5272   0.181E+01    0.336E+00
DAV:   2    -0.422050736120E+03    0.98064E-01   -0.82700E-01  6784   0.580E+00    0.322E+00
DAV:   3    -0.422053633068E+03   -0.28969E-02   -0.10625E-01  6952   0.143E+00    0.287E+00
DAV:   4    -0.422057394584E+03   -0.37615E-02   -0.35710E-02  7512   0.121E+00    0.146E+00
DAV:   5    -0.422049149603E+03    0.82450E-02   -0.21421E-02  6384   0.738E-01    0.326E-01
DAV:   6    -0.422050367803E+03   -0.12182E-02   -0.48994E-03  7104   0.384E-01    0.478E-01
DAV:   7    -0.422050189692E+03    0.17811E-03   -0.57471E-04  7360   0.100E-01    0.425E-01
DAV:   8    -0.422049452163E+03    0.73753E-03   -0.26221E-04  6704   0.677E-02    0.196E-01
DAV:   9    -0.422049065997E+03    0.38617E-03   -0.53371E-05  5024   0.467E-02    0.545E-02
DAV:  10    -0.422049064190E+03    0.18068E-05   -0.17999E-05  3768   0.259E-02
   1 F= -.42204906E+03 E0= -.42204906E+03  d E =-.387909E-21
```

This is critic2's table, with the atoms in order of atomic number. Volumes are in bohr³, each of 0.14818 Å³. The last column has the valence electrons in each basin, and the columns cp, ncp and mult, which label the sites, aren't used. Nor are Pop and Lap, the sums of the whole density and its Laplacian, which the cusps spoil.

```
* Integrated atomic properties
# Integrable properties 1 to 4
# Id   cp   ncp   Name  Z   mult     Volume            Pop             Lap          electrons
  1    1    1      B    5   --   1.04631229E+01  2.59960398E+00  4.47641134E-01  6.08339184E-01
  2    2    2      B    5   --   1.05991943E+01  2.60110724E+00  3.59540660E-01  6.09932301E-01
  3    3    2      B    5   --   1.05991943E+01  2.60110724E+00  3.59540660E-01  6.09932301E-01
  4    4    1      B    5   --   1.04631229E+01  2.59960398E+00  4.47641134E-01  6.08339184E-01
  5    5    3      B    5   --   1.06134784E+01  2.60660864E+00 -3.50096070E-01  6.11609796E-01
  6    6    4      B    5   --   1.06440191E+01  2.60243118E+00 -5.76806335E-03  6.11254787E-01
  7    7    4      B    5   --   1.06440191E+01  2.60243118E+00 -5.76806122E-03  6.11254787E-01
  8    8    3      B    5   --   1.06134784E+01  2.60660864E+00 -3.50096070E-01  6.11609796E-01
  9    9    5      O    8   --   8.63600900E+01  9.50794175E+00  1.94940944E-01  7.52295744E+00
  10   10   6      O    8   --   8.56904153E+01  9.50757246E+00 -1.90816689E+00  7.52213395E+00
  11   11   7      O    8   --   8.65573117E+01  9.50829393E+00 -1.52452582E+00  7.52030972E+00
  12   12   8      O    8   --   8.19280500E+01  9.49852088E+00  3.98511786E+00  7.51755325E+00
  13   13   9      O    8   --   8.68743190E+01  9.53678208E+00  2.33260710E-02  7.53170357E+00
  14   14   10     O    8   --   8.36907086E+01  9.49611059E+00  3.89699114E-01  7.51440228E+00
  15   15   8      O    8   --   8.19280500E+01  9.49852088E+00  3.98511786E+00  7.51755325E+00
  16   16   7      O    8   --   8.65573117E+01  9.50829393E+00 -1.52452580E+00  7.52030972E+00
  17   17   11     O    8   --   8.37018740E+01  9.47122174E+00  9.26727866E-01  7.49042862E+00
  18   18   12     O    8   --   8.64504644E+01  9.59782130E+00 -1.21313054E+00  7.51977802E+00
  19   19   6      O    8   --   8.56904153E+01  9.50757246E+00 -1.90816689E+00  7.52213395E+00
  20   20   5      O    8   --   8.63600900E+01  9.50794175E+00  1.94940931E-01  7.52295744E+00
  21   21   13     O    8   --   8.71805434E+01  9.55022510E+00 -1.65259761E+00  7.52969593E+00
  22   22   14     O    8   --   8.14449955E+01  9.48723885E+00  5.81186385E-01  7.48397303E+00
  23   23   15     O    8   --   8.73967796E+01  9.53222531E+00  1.48832436E+00  7.53392150E+00
  24   24   16     O    8   --   8.55779114E+01  9.48971643E+00  1.49909372E-01  7.48788698E+00
  25   25   12     O    8   --   8.64504644E+01  9.59782130E+00 -1.21313054E+00  7.51977802E+00
  26   26   11     O    8   --   8.37018740E+01  9.47122174E+00  9.26727866E-01  7.49042862E+00
  27   27   16     O    8   --   8.55779114E+01  9.48971643E+00  1.49909372E-01  7.48788698E+00
  28   28   15     O    8   --   8.73967796E+01  9.53222531E+00  1.48832435E+00  7.53392150E+00
  29   29   10     O    8   --   8.36907086E+01  9.49611059E+00  3.89699114E-01  7.51440228E+00
  30   30   9      O    8   --   8.68743190E+01  9.53678208E+00  2.33260715E-02  7.53170357E+00
  31   31   14     O    8   --   8.14449955E+01  9.48723885E+00  5.81186403E-01  7.48397303E+00
  32   32   13     O    8   --   8.71805434E+01  9.55022510E+00 -1.65259761E+00  7.52969593E+00
  33   33   17     Ga   31  --   4.66709187E+01  2.94172435E+01  1.32728920E-02  1.09439427E+01
  34   34   18     Ga   31  --   4.75664554E+01  2.99967869E+01 -8.10969538E-02  1.09470630E+01
  35   35   18     Ga   31  --   4.75664554E+01  2.99967869E+01 -8.10969538E-02  1.09470630E+01
  36   36   17     Ga   31  --   4.66709187E+01  2.94172435E+01  1.32728920E-02  1.09439427E+01
  37   37   19     Ga   31  --   5.09619893E+01  6.20716688E+01 -1.06926684E+00  1.09664587E+01
  38   38   20     Y    39  --   8.00622298E+01  1.17683784E+02 -6.07476336E+00  8.68391490E+00
  39   39   21     Y    39  --   8.31823712E+01  1.17662638E+02  4.72374910E+00  8.66333610E+00
  40   40   22     Y    39  --   8.24475900E+01  1.17672038E+02 -1.22832835E+00  8.67252277E+00
------------------------------------------------------------------------------------------------
  Sum                            2.61547548E+03  7.83105033E+02 -3.68209685E-10  2.66000005E+02
```

critic2 took 6.3 s, reading the grids included, with 16 threads (Intel(R) Xeon(R) Processor @ 2.80GHz).

The basins hold 266.000 of the cell's 266 valence electrons, and fill 387.57 of its 387.57 Å³. An atom's charge is the valence count that the calculation gives it, less the electrons N in its basin. Its radius is that of a sphere of the basin's volume.

| Site | Atoms | Fractional position | Valence | N | Charge (e) | Volume (Å³) | Radius (Å) |
| --- | --- | --- | --- | --- | --- | --- | --- |
| Y1 | 1 | 0.500 0.000 0.000 | 11 | 8.684 | +2.316 | 11.86 | 1.41 |
| Y2 | 1 | 0.500 0.500 0.500 | 11 | 8.663 | +2.337 | 12.33 | 1.43 |
| Y3 | 1 | 0.000 0.000 0.500 | 11 | 8.672 | +2.328 | 12.22 | 1.43 |
| Ga1 | 2 | 0.499 0.257 0.241 | 13 | 10.944 | +2.056 | 6.92 | 1.18 |
| Ga2 | 2 | 0.996 0.250 0.756 | 13 | 10.947 | +2.053 | 7.05 | 1.19 |
| Ga3 | 1 | 0.000 0.500 0.000 | 13 | 10.966 | +2.034 | 7.55 | 1.22 |
| B1 | 2 | 0.996 0.382 0.352 | 3 | 0.608 | +2.392 | 1.55 | 0.72 |
| B2 | 2 | 0.994 0.870 0.867 | 3 | 0.610 | +2.390 | 1.57 | 0.72 |
| B3 | 2 | 0.505 0.882 0.356 | 3 | 0.612 | +2.388 | 1.57 | 0.72 |
| B4 | 2 | 0.505 0.383 0.875 | 3 | 0.611 | +2.389 | 1.58 | 0.72 |
| O1 | 2 | 0.119 0.530 0.361 | 6 | 7.523 | -1.523 | 12.80 | 1.45 |
| O2 | 2 | 0.118 0.023 0.866 | 6 | 7.522 | -1.522 | 12.70 | 1.45 |
| O3 | 2 | 0.703 0.371 0.354 | 6 | 7.520 | -1.520 | 12.83 | 1.45 |
| O4 | 2 | 0.704 0.865 0.863 | 6 | 7.518 | -1.518 | 12.14 | 1.43 |
| O5 | 2 | 0.162 0.243 0.358 | 6 | 7.532 | -1.532 | 12.87 | 1.45 |
| O6 | 2 | 0.655 0.243 0.863 | 6 | 7.514 | -1.514 | 12.40 | 1.44 |
| O7 | 2 | 0.844 0.275 0.118 | 6 | 7.490 | -1.490 | 12.40 | 1.44 |
| O8 | 2 | 0.325 0.257 0.640 | 6 | 7.520 | -1.520 | 12.81 | 1.45 |
| O9 | 2 | 0.624 0.034 0.359 | 6 | 7.530 | -1.530 | 12.92 | 1.46 |
| O10 | 2 | 0.651 0.527 0.881 | 6 | 7.484 | -1.484 | 12.07 | 1.42 |
| O11 | 2 | 0.216 0.859 0.366 | 6 | 7.534 | -1.534 | 12.95 | 1.46 |
| O12 | 2 | 0.209 0.372 0.883 | 6 | 7.488 | -1.488 | 12.68 | 1.45 |

For an error bar the charges were found again in r²SCAN with lighter settings: 500 eV, a 2×2×1 mesh, a grid of 72×120×144 points and no rVV10.

```
* Integrated atomic properties
# Integrable properties 1 to 4
# Id   cp   ncp   Name  Z   mult     Volume            Pop             Lap          electrons
  1    1    1      B    5   --   1.10209841E+01  2.61916186E+00  4.77224850E-01  6.27159496E-01
  2    2    2      B    5   --   1.11377255E+01  2.61691742E+00 -4.11872048E-01  6.27993251E-01
  3    3    2      B    5   --   1.11377255E+01  2.61691742E+00 -4.11872047E-01  6.27993251E-01
  4    4    1      B    5   --   1.10209841E+01  2.61916186E+00  4.77224850E-01  6.27159496E-01
  5    5    3      B    5   --   1.11690590E+01  2.62330729E+00  6.90693904E-01  6.29982930E-01
  6    6    4      B    5   --   1.11782784E+01  2.63112907E+00 -3.09958702E-01  6.29184021E-01
  7    7    4      B    5   --   1.11782784E+01  2.63112907E+00 -3.09958715E-01  6.29184021E-01
  8    8    3      B    5   --   1.11690590E+01  2.62330729E+00  6.90693903E-01  6.29982930E-01
  9    9    5      O    8   --   8.60622397E+01  9.50233267E+00  1.48523417E+00  7.51600163E+00
  10   10   6      O    8   --   8.54146522E+01  9.49158820E+00 -3.43160007E+00  7.51541686E+00
  11   11   7      O    8   --   8.64160212E+01  9.49272119E+00 -1.54502179E+00  7.51457192E+00
  12   12   8      O    8   --   8.17490905E+01  9.49498906E+00  2.00887883E+00  7.51111663E+00
  13   13   9      O    8   --   8.66546708E+01  9.50133220E+00  3.74912587E-01  7.52521483E+00
  14   14   10     O    8   --   8.34530143E+01  9.49739010E+00 -3.46931884E+00  7.50821010E+00
  15   15   8      O    8   --   8.17490905E+01  9.49498906E+00  2.00887885E+00  7.51111663E+00
  16   16   7      O    8   --   8.64160212E+01  9.49272119E+00 -1.54502185E+00  7.51457192E+00
  17   17   11     O    8   --   8.34876941E+01  9.57589409E+00 -2.52031069E-01  7.48366769E+00
  18   18   12     O    8   --   8.63169957E+01  9.53479539E+00  3.15789799E+00  7.51408267E+00
  19   19   6      O    8   --   8.54146522E+01  9.49158820E+00 -3.43160008E+00  7.51541686E+00
  20   20   5      O    8   --   8.60622397E+01  9.50233267E+00  1.48523416E+00  7.51600163E+00
  21   21   13     O    8   --   8.68931500E+01  9.58533448E+00 -3.94465670E+00  7.52293829E+00
  22   22   14     O    8   --   8.11872378E+01  9.57196125E+00  3.13533131E+00  7.47734440E+00
  23   23   15     O    8   --   8.72696503E+01  9.50161178E+00  2.83892693E+00  7.52853800E+00
  24   24   16     O    8   --   8.53971761E+01  9.51627954E+00 -2.45114236E+00  7.48261120E+00
  25   25   12     O    8   --   8.63169957E+01  9.53479539E+00  3.15789800E+00  7.51408267E+00
  26   26   11     O    8   --   8.34876941E+01  9.57589409E+00 -2.52031069E-01  7.48366769E+00
  27   27   16     O    8   --   8.53971761E+01  9.51627954E+00 -2.45114236E+00  7.48261120E+00
  28   28   15     O    8   --   8.72696503E+01  9.50161178E+00  2.83892687E+00  7.52853800E+00
  29   29   10     O    8   --   8.34530143E+01  9.49739010E+00 -3.46931884E+00  7.50821010E+00
  30   30   9      O    8   --   8.66546708E+01  9.50133220E+00  3.74912586E-01  7.52521483E+00
  31   31   14     O    8   --   8.11872378E+01  9.57196125E+00  3.13533130E+00  7.47734440E+00
  32   32   13     O    8   --   8.68931500E+01  9.58533448E+00 -3.94465672E+00  7.52293829E+00
  33   33   17     Ga   31  --   4.68181276E+01  2.84677124E+01  2.55929974E-01  1.09464156E+01
  34   34   18     Ga   31  --   4.76851041E+01  2.97190213E+01 -5.51457609E-03  1.09489456E+01
  35   35   18     Ga   31  --   4.76851041E+01  2.97190213E+01 -5.51457609E-03  1.09489456E+01
  36   36   17     Ga   31  --   4.68181276E+01  2.84677124E+01  2.55929974E-01  1.09464156E+01
  37   37   19     Ga   31  --   5.11444580E+01  8.51997716E+01  3.77510163E+00  1.09680131E+01
  38   38   20     Y    39  --   8.01068440E+01  1.72788357E+02  7.57380072E+00  8.68192054E+00
  39   39   21     Y    39  --   8.31578408E+01  1.72766458E+02 -8.42777623E+00  8.66091613E+00
  40   40   22     Y    39  --   8.24445976E+01  1.72776198E+02 -1.28954774E-01  8.67034653E+00
------------------------------------------------------------------------------------------------
  Sum                            2.61547548E+03  9.69417742E+02 -8.73021849E-10  2.65999987E+02
```

critic2 took 6.6 s, reading the grids included, with 16 threads (Intel(R) Xeon(R) Processor).

Then they were found with those settings in the hybrid HSE06.

```
       N       E                     dE             d eps       ncg     rms          rms(c)
DAV:   1    -0.371490583558E+03   -0.37149E+03   -0.32647E+00  1904   0.142E+01    0.420E+00
DAV:   2    -0.371532266975E+03   -0.41683E-01   -0.38017E-01  1620   0.334E+00    0.360E+00
DAV:   3    -0.371527481924E+03    0.47851E-02   -0.31433E-02  1848   0.886E-01    0.283E+00
DAV:   4    -0.371526120164E+03    0.13618E-02   -0.67940E-03  1460   0.400E-01    0.217E+00
DAV:   5    -0.371525764856E+03    0.35531E-03   -0.23844E-03  1052   0.196E-01    0.164E+00
DAV:   6    -0.371525728711E+03    0.36145E-04   -0.11686E-03   856   0.143E-01    0.126E+00
DAV:   7    -0.371525802385E+03   -0.73675E-04   -0.95074E-04   780   0.160E-01    0.958E-01
DAV:   8    -0.371525919386E+03   -0.11700E-03   -0.90187E-04   804   0.122E-01    0.743E-01
DAV:   9    -0.371526012295E+03   -0.92909E-04   -0.45435E-04   700   0.126E-01    0.572E-01
DAV:  10    -0.371526080117E+03   -0.67822E-04   -0.37179E-04   676   0.891E-02    0.450E-01
DAV:  11    -0.371526128913E+03   -0.48796E-04   -0.27203E-04   668   0.999E-02    0.349E-01
DAV:  12    -0.371526164141E+03   -0.35228E-04   -0.21585E-04   664   0.646E-02    0.277E-01
DAV:  13    -0.371526188358E+03   -0.24217E-04   -0.15619E-04   652   0.758E-02    0.215E-01
DAV:  14    -0.371526205441E+03   -0.17084E-04   -0.12174E-04   644   0.461E-02
   1 F= -.37152621E+03 E0= -.37152621E+03  d E =-.205705E-12
```

```
* Integrated atomic properties
# Integrable properties 1 to 4
# Id   cp   ncp   Name  Z   mult     Volume            Pop             Lap          electrons
  1    1    1      B    5   --   1.12300006E+01  2.63355128E+00  2.82214585E-02  6.41445989E-01
  2    2    2      B    5   --   1.13366587E+01  2.63096220E+00 -3.27043289E-01  6.41936712E-01
  3    3    2      B    5   --   1.13366586E+01  2.63096218E+00 -3.27042804E-01  6.41936705E-01
  4    4    1      B    5   --   1.12300006E+01  2.63355130E+00  2.82216587E-02  6.41445993E-01
  5    5    3      B    5   --   1.13761752E+01  2.63762127E+00  9.14654732E-01  6.44210388E-01
  6    6    4      B    5   --   1.13751548E+01  2.64508548E+00 -6.10802080E-01  6.43049646E-01
  7    7    4      B    5   --   1.13751548E+01  2.64508547E+00 -6.10802570E-01  6.43049643E-01
  8    8    3      B    5   --   1.13761751E+01  2.63762128E+00  9.14654592E-01  6.44210388E-01
  9    9    5      O    8   --   8.61074885E+01  9.50432042E+00  1.66075995E+00  7.51797153E+00
  10   10   6      O    8   --   8.54716382E+01  9.49398119E+00 -3.35871692E+00  7.51773014E+00
  11   11   7      O    8   --   8.64743298E+01  9.49489613E+00 -2.54089766E+00  7.51672476E+00
  12   12   8      O    8   --   8.17774261E+01  9.49658680E+00  2.21235047E+00  7.51265511E+00
  13   13   9      O    8   --   8.67018297E+01  9.50314629E+00 -8.43093877E-02  7.52699220E+00
  14   14   10     O    8   --   8.34909704E+01  9.49951185E+00 -3.74776502E+00  7.51025033E+00
  15   15   8      O    8   --   8.17774366E+01  9.49658702E+00  2.21234642E+00  7.51265549E+00
  16   16   7      O    8   --   8.64743191E+01  9.49489592E+00 -2.54090211E+00  7.51672439E+00
  17   17   11     O    8   --   8.35829514E+01  9.57833433E+00 -2.95905709E-01  7.48596652E+00
  18   18   12     O    8   --   8.63723531E+01  9.53722282E+00  3.25971548E+00  7.51647876E+00
  19   19   6      O    8   --   8.54716368E+01  9.49398118E+00 -3.35871701E+00  7.51773011E+00
  20   20   5      O    8   --   8.61074901E+01  9.50432044E+00  1.66075984E+00  7.51797158E+00
  21   21   13     O    8   --   8.69444553E+01  9.58743719E+00 -4.11451179E+00  7.52502152E+00
  22   22   14     O    8   --   8.12558626E+01  9.57359756E+00  3.71455180E+00  7.47886232E+00
  23   23   15     O    8   --   8.73281710E+01  9.50385275E+00  2.75642567E+00  7.53074786E+00
  24   24   16     O    8   --   8.55279140E+01  9.51977204E+00 -2.60987478E+00  7.48598172E+00
  25   25   12     O    8   --   8.63723510E+01  9.53722277E+00  3.25971609E+00  7.51647870E+00
  26   26   11     O    8   --   8.35829432E+01  9.57833424E+00 -2.95906019E-01  7.48596629E+00
  27   27   16     O    8   --   8.55279120E+01  9.51977201E+00 -2.60987447E+00  7.48598167E+00
  28   28   15     O    8   --   8.73281730E+01  9.50385279E+00  2.75642311E+00  7.53074792E+00
  29   29   10     O    8   --   8.34909684E+01  9.49951180E+00 -3.74776912E+00  7.51025027E+00
  30   30   9      O    8   --   8.67018220E+01  9.50314618E+00 -8.43103573E-02  7.52699195E+00
  31   31   14     O    8   --   8.12558711E+01  9.57359767E+00  3.71455442E+00  7.47886258E+00
  32   32   13     O    8   --   8.69444474E+01  9.58743709E+00 -4.11451126E+00  7.52502127E+00
  33   33   17     Ga   31  --   4.64699846E+01  2.84520494E+01  2.28819960E-01  1.09311431E+01
  34   34   18     Ga   31  --   4.73038458E+01  2.97021928E+01  5.53960077E-03  1.09324712E+01
  35   35   18     Ga   31  --   4.73038593E+01  2.97021948E+01  5.53916478E-03  1.09324717E+01
  36   36   17     Ga   31  --   4.64700405E+01  2.84520568E+01  2.28823049E-01  1.09311449E+01
  37   37   19     Ga   31  --   5.06446582E+01  8.51754658E+01  4.14417832E+00  1.09454521E+01
  38   38   20     Y    39  --   7.97408964E+01  1.72762937E+02  7.81725142E+00  8.65632673E+00
  39   39   21     Y    39  --   8.27674902E+01  1.72740071E+02 -7.15628258E+00  8.63447751E+00
  40   40   22     Y    39  --   8.20679693E+01  1.72750395E+02  1.01243773E+00  8.64444884E+00
------------------------------------------------------------------------------------------------
  Sum                            2.61547548E+03  9.69417121E+02 -3.17831539E-10  2.65999987E+02
```

The error bar is the root of the sum of the squares of the two changes in each element's mean. It covers the settings and the choice between these two functionals, and not the choice of how to divide space.

| Element | First run (e) | Lighter settings (e) | HSE06 (e) | ± |
| --- | --- | --- | --- | --- |
| Y | +2.327 | +2.329 | +2.355 | 0.026 |
| Ga | +2.050 | +2.048 | +2.065 | 0.017 |
| B | +2.390 | +2.371 | +2.357 | 0.023 |
| O | -1.515 | -1.508 | -1.510 | 0.007 |

Hirshfeld's rule divides space otherwise. It shares the density at each point among the atoms in proportion to their free, neutral densities, and usually gives smaller charges. Here it was applied to the smooth valence density of the first run.

```
* Integrated atomic properties
# Integrable properties 1 to 4
# Id   cp   ncp   Name  Z   mult     Volume            Pop             Lap          electrons
  1    1    1      B    5   --   5.99787698E+01  4.73727704E+00  4.04181251E+00  2.76854668E+00
  2    2    2      B    5   --   5.92343988E+01  4.73176393E+00  4.08050986E+00  2.76225761E+00
  3    3    2      B    5   --   5.92343988E+01  4.73176393E+00  4.08050986E+00  2.76225761E+00
  4    4    1      B    5   --   5.99787698E+01  4.73727704E+00  4.04181251E+00  2.76854668E+00
  5    5    3      B    5   --   5.96535134E+01  4.73842872E+00  4.01349138E+00  2.76593130E+00
  6    6    4      B    5   --   5.95262229E+01  4.73886645E+00  4.16516461E+00  2.76830400E+00
  7    7    4      B    5   --   5.95262229E+01  4.73886645E+00  4.16516461E+00  2.76830400E+00
  8    8    3      B    5   --   5.96535134E+01  4.73842872E+00  4.01349138E+00  2.76593130E+00
  9    9    5      O    8   --   5.01756085E+01  8.26665025E+00 -2.85428482E+00  6.27263218E+00
  10   10   6      O    8   --   4.98262345E+01  8.26438543E+00 -2.88542133E+00  6.27043283E+00
  11   11   7      O    8   --   5.02109062E+01  8.26806058E+00 -2.85276912E+00  6.27112445E+00
  12   12   8      O    8   --   4.86611361E+01  8.26590982E+00 -2.82123572E+00  6.27523670E+00
  13   13   9      O    8   --   5.02889915E+01  8.29007808E+00 -2.86988637E+00  6.27607781E+00
  14   14   10     O    8   --   4.94520804E+01  8.26797431E+00 -2.82630788E+00  6.27709920E+00
  15   15   8      O    8   --   4.86611361E+01  8.26590982E+00 -2.82123572E+00  6.27523670E+00
  16   16   7      O    8   --   5.02109062E+01  8.26806058E+00 -2.85276912E+00  6.27112445E+00
  17   17   11     O    8   --   4.97102601E+01  8.23776117E+00 -2.76778675E+00  6.24760431E+00
  18   18   12     O    8   --   5.02387062E+01  8.35843291E+00 -2.86171262E+00  6.27162685E+00
  19   19   6      O    8   --   4.98262345E+01  8.26438543E+00 -2.88542133E+00  6.27043283E+00
  20   20   5      O    8   --   5.01756085E+01  8.26665025E+00 -2.85428482E+00  6.27263218E+00
  21   21   13     O    8   --   5.04161820E+01  8.30486275E+00 -2.87956288E+00  6.27575594E+00
  22   22   14     O    8   --   4.91715504E+01  8.26713546E+00 -2.71933404E+00  6.25393138E+00
  23   23   15     O    8   --   5.04312277E+01  8.28279014E+00 -2.87724892E+00  6.27586367E+00
  24   24   16     O    8   --   5.06095637E+01  8.26270935E+00 -2.75879739E+00  6.25210741E+00
  25   25   12     O    8   --   5.02387062E+01  8.35843291E+00 -2.86171262E+00  6.27162685E+00
  26   26   11     O    8   --   4.97102601E+01  8.23776117E+00 -2.76778675E+00  6.24760431E+00
  27   27   16     O    8   --   5.06095637E+01  8.26270935E+00 -2.75879739E+00  6.25210741E+00
  28   28   15     O    8   --   5.04312277E+01  8.28279014E+00 -2.87724892E+00  6.27586367E+00
  29   29   10     O    8   --   4.94520804E+01  8.26797431E+00 -2.82630788E+00  6.27709920E+00
  30   30   9      O    8   --   5.02889915E+01  8.29007808E+00 -2.86988637E+00  6.27607781E+00
  31   31   14     O    8   --   4.91715504E+01  8.26713546E+00 -2.71933404E+00  6.25393138E+00
  32   32   13     O    8   --   5.04161820E+01  8.30486275E+00 -2.87956288E+00  6.27575594E+00
  33   33   17     Ga   31  --   9.38134448E+01  3.09264186E+01  3.78503610E+00  1.24662969E+01
  34   34   18     Ga   31  --   9.53545931E+01  3.14909373E+01  3.72782684E+00  1.24544096E+01
  35   35   18     Ga   31  --   9.53545931E+01  3.14909373E+01  3.72782684E+00  1.24544096E+01
  36   36   17     Ga   31  --   9.38134448E+01  3.09264186E+01  3.78503610E+00  1.24662969E+01
  37   37   19     Ga   31  --   9.89461273E+01  6.35335616E+01  3.58512785E+00  1.24374763E+01
  38   38   20     Y    39  --   1.49059688E+02  1.19419054E+02  5.66144141E+00  1.04123799E+01
  39   39   21     Y    39  --   1.57428262E+02  1.19367361E+02  5.54026938E+00  1.03613760E+01
  40   40   22     Y    39  --   1.56534625E+02  1.19384172E+02  5.53417444E+00  1.03782951E+01
------------------------------------------------------------------------------------------------
  Sum                            2.61547548E+03  7.83105033E+02 -2.52316656E-09  2.66000005E+02
```

critic2 took 21.9 s, reading the grids included, with 16 threads (Intel(R) Xeon(R) Processor @ 2.80GHz).

| Element | Valence | Mean N | Hirshfeld charge (e) | Bader charge (e) |
| --- | --- | --- | --- | --- |
| Y | 11 | 10.384 | +0.616 | +2.327 |
| Ga | 13 | 12.456 | +0.544 | +2.050 |
| B | 3 | 2.766 | +0.234 | +2.390 |
| O | 6 | 6.268 | -0.268 | -1.515 |

The nominal charges are oxidation states that were assumed with the composition, and not calculated, so they need not be this structure's. Against them the mean Bader charges are Y +2.33 for +3 (78%), Ga +2.05 for +3 (68%), B +2.39 for +3 (80%) and O -1.51 for -2 (76%).

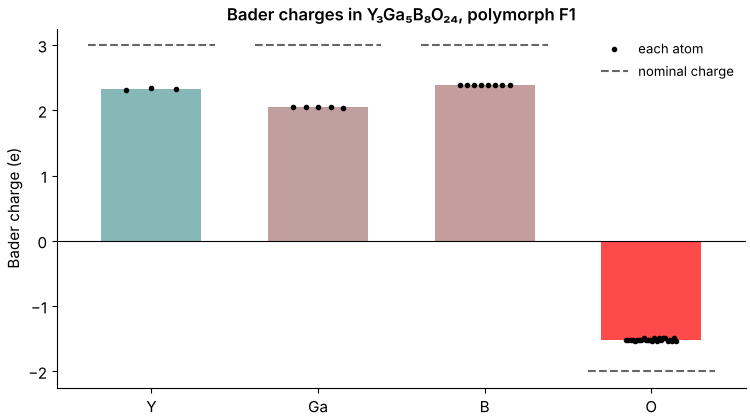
The Bader charge of each atom (dots) and each element's mean (bars), with the assumed nominal charges (dashed).

Neighbours are pairs with no third atom in the sphere that they span, and within 1.2 times either atom's nearest distance, with each distance scaled by the two covalent radii. A contact with under a fifth of the density of the densest one between the same elements is left out, as is one whose line dips twice. Along each pair's straight line the density of all electrons was interpolated, and its least value found. That lies close to the bond critical point of an unbent bond. It is low where closed shells touch, and higher where electrons are shared. Its place divides the distance into two radii.

| Pair | Distance (Å) | In the cell | Least density (e/Å³) | First radius (Å) | Second radius (Å) |
| --- | --- | --- | --- | --- | --- |
| B2–O4 | 1.365 | 2 | 1.438 | 0.45 | 0.91 |
| B1–O5 | 1.366 | 2 | 1.443 | 0.45 | 0.92 |
| B1–O1 | 1.370 | 2 | 1.427 | 0.45 | 0.92 |
| B3–O11 | 1.370 | 2 | 1.432 | 0.45 | 0.92 |
| B4–O6 | 1.373 | 2 | 1.407 | 0.45 | 0.92 |
| B3–O9 | 1.375 | 2 | 1.410 | 0.45 | 0.92 |
| B1–O3 | 1.377 | 2 | 1.399 | 0.45 | 0.92 |
| B3–O8 | 1.378 | 2 | 1.395 | 0.45 | 0.92 |
| B4–O10 | 1.379 | 2 | 1.404 | 0.46 | 0.92 |
| B2–O2 | 1.381 | 2 | 1.382 | 0.46 | 0.93 |
| B2–O7 | 1.383 | 2 | 1.389 | 0.46 | 0.93 |
| B4–O12 | 1.390 | 2 | 1.367 | 0.46 | 0.93 |
| Ga1–O4 | 1.921 | 2 | 0.677 | 0.92 | 1.00 |
| Ga1–O3 | 1.943 | 2 | 0.645 | 0.93 | 1.01 |
| Ga2–O6 | 1.948 | 2 | 0.637 | 0.94 | 1.01 |
| Ga2–O8 | 1.952 | 2 | 0.631 | 0.94 | 1.02 |
| Ga2–O1 | 1.956 | 2 | 0.624 | 0.94 | 1.02 |
| Ga1–O5 | 1.989 | 2 | 0.575 | 0.95 | 1.03 |
| Ga2–O2 | 1.989 | 2 | 0.578 | 0.95 | 1.03 |
| Ga1–O9 | 1.997 | 2 | 0.565 | 0.96 | 1.04 |
| Ga2–O11 | 2.007 | 2 | 0.550 | 0.96 | 1.04 |
| Ga1–O10 | 2.010 | 2 | 0.551 | 0.96 | 1.05 |
| Ga3–O10 | 2.038 | 2 | 0.520 | 0.98 | 1.06 |
| Ga1–O7 | 2.046 | 2 | 0.508 | 0.98 | 1.06 |
| Ga3–O12 | 2.051 | 2 | 0.511 | 0.98 | 1.07 |
| Ga3–O7 | 2.058 | 2 | 0.499 | 0.99 | 1.07 |
| Ga2–O12 | 2.127 | 2 | 0.425 | 1.00 | 1.13 |
| Y1–O4 | 2.235 | 2 | 0.456 | 1.16 | 1.07 |
| Y1–O6 | 2.240 | 2 | 0.453 | 1.16 | 1.08 |
| Y1–O2 | 2.255 | 2 | 0.439 | 1.17 | 1.08 |
| Y3–O5 | 2.268 | 2 | 0.423 | 1.18 | 1.09 |
| Y3–O9 | 2.272 | 2 | 0.422 | 1.18 | 1.09 |
| Y3–O11 | 2.275 | 2 | 0.420 | 1.18 | 1.09 |
| Y2–O1 | 2.281 | 2 | 0.412 | 1.19 | 1.09 |
| Y2–O8 | 2.286 | 2 | 0.410 | 1.19 | 1.10 |
| Y2–O3 | 2.287 | 2 | 0.406 | 1.19 | 1.10 |

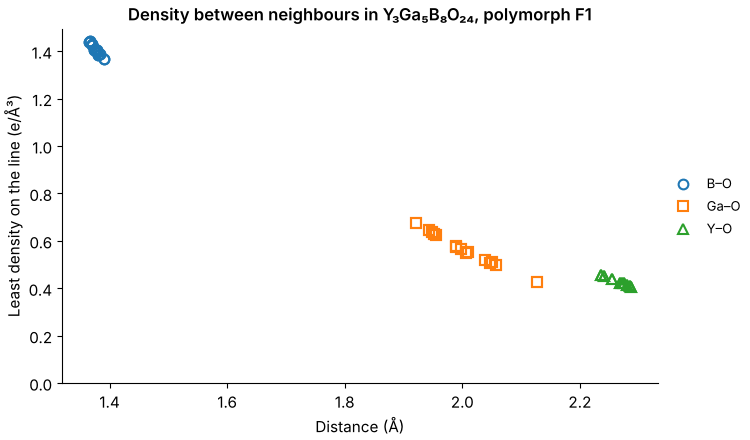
The least electron density on the straight line between each pair of neighbours, against their distance.

This is the density in e/Å³ along the densest contact of each pair of elements, against the share of the way from the first atom to the second.

| Share | B–O, 1.37 Å | Ga–O, 1.92 Å | Y–O, 2.24 Å |
| --- | --- | --- | --- |
| 0.15 | 12.1 | 49 | 27.1 |
| 0.20 | 4.28 | 22.1 | 7.4 |
| 0.25 | 2.06 | 8.89 | 4.14 |
| 0.30 | 1.5 | 3.65 | 2.69 |
| 0.35 | 1.46 | 1.68 | 1.63 |
| 0.40 | 1.6 | 0.951 | 0.964 |
| 0.45 | 1.83 | 0.704 | 0.607 |
| 0.50 | 2.15 | 0.688 | 0.467 |
| 0.55 | 2.56 | 0.814 | 0.48 |
| 0.60 | 3.11 | 1.09 | 0.625 |
| 0.65 | 3.81 | 1.56 | 0.936 |
| 0.70 | 4.7 | 2.29 | 1.5 |
| 0.75 | 5.73 | 3.38 | 2.45 |
| 0.80 | 7.09 | 4.89 | 3.96 |
| 0.85 | 11.5 | 6.8 | 6.03 |

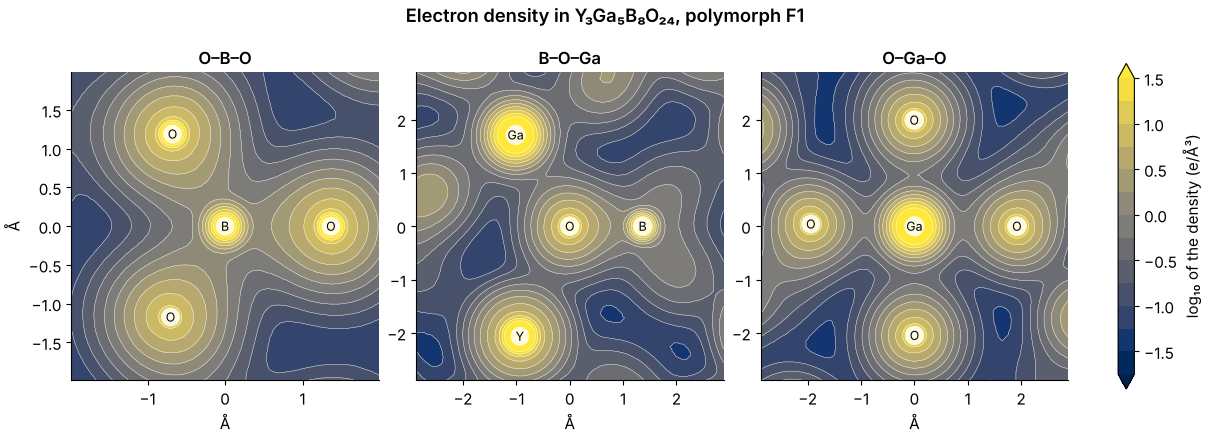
The density of all electrons in planes through O–B–O, B–O–Ga and O–Ga–O, with contours a quarter of a decade apart. Atoms within 0.35 Å of a plane are labelled.

The electron localisation function, ELF, is near 1 where electrons pair, 0.5 in a uniform gas, and near 0 between closed shells. It was found from the smooth valence orbitals on a grid of 28×50×64 points, so it is only qualitative near a nucleus, and means nothing inside the cores. These are its values along the same lines.

| Share | B–O | Ga–O | Y–O |
| --- | --- | --- | --- |
| 0.25 | 0.47 | 0.05 | 0.72 |
| 0.30 | 0.68 | 0.12 | 0.70 |
| 0.35 | 0.81 | 0.16 | 0.62 |
| 0.40 | 0.86 | 0.16 | 0.45 |
| 0.45 | 0.88 | 0.16 | 0.25 |
| 0.50 | 0.88 | 0.27 | 0.15 |
| 0.55 | 0.88 | 0.53 | 0.22 |
| 0.60 | 0.86 | 0.75 | 0.48 |
| 0.65 | 0.82 | 0.84 | 0.75 |
| 0.70 | 0.76 | 0.85 | 0.85 |
| 0.75 | 0.66 | 0.83 | 0.86 |

| Pair | Mean ELF where the density is least |
| --- | --- |
| B–O | 0.75 |
| Ga–O | 0.20 |
| Y–O | 0.16 |

Only the outer shell of B counts in this ELF, which raises it beside that element even where a bond is ionic. A high value there doesn't show covalent bonding.

Its maxima above 0.6 that lie over 0.45 Å from every nucleus mark bonding pairs, lone pairs, or the closed outer shell of an anion or a cation. One this close to a heavy atom can lie inside its core. In a void with almost no density the function is unreliable. Those over 0.5 Å beyond the nearest atom's covalent radius aren't listed. This is the highest beside each site.

| Nearest site | ELF | Fractional position | Distance (Å) | Next nearest | Its distance (Å) |
| --- | --- | --- | --- | --- | --- |
| O10 | 0.89 | 0.429 0.540 0.125 | 0.68 | B4 | 0.70 |
| B2 | 0.89 | 0.071 0.800 0.875 | 0.66 | O7 | 0.72 |
| B4 | 0.89 | 0.643 0.620 0.125 | 0.69 | O12 | 0.70 |
| B1 | 0.88 | 0.143 0.620 0.656 | 0.66 | O3 | 0.73 |
| O1 | 0.88 | 0.929 0.540 0.656 | 0.69 | B1 | 0.71 |
| O11 | 0.88 | 0.357 0.880 0.359 | 0.68 | B3 | 0.69 |
| O9 | 0.88 | 0.571 0.960 0.359 | 0.66 | B3 | 0.72 |
| O8 | 0.88 | 0.607 0.680 0.359 | 0.61 | B3 | 1.71 |
| O3 | 0.88 | 0.357 0.560 0.656 | 0.62 | B1 | 1.72 |
| O2 | 0.88 | 0.250 0.020 0.875 | 0.63 | Y1 | 1.74 |
| B3 | 0.88 | 0.607 0.820 0.359 | 0.69 | O8 | 0.70 |
| O6 | 0.88 | 0.571 0.180 0.859 | 0.66 | B4 | 1.73 |
| O4 | 0.88 | 0.357 0.060 0.141 | 0.66 | B2 | 1.74 |
| O5 | 0.88 | 0.893 0.820 0.641 | 0.57 | B1 | 1.71 |
| O7 | 0.87 | 0.750 0.280 0.078 | 0.60 | B2 | 1.70 |
| O12 | 0.87 | 0.179 0.300 0.906 | 0.59 | B4 | 1.67 |
| Y2 | 0.74 | 0.393 0.540 0.500 | 0.60 | O3 | 1.92 |
| Y3 | 0.74 | 0.893 0.960 0.500 | 0.60 | O9 | 1.91 |
| Y1 | 0.74 | 0.393 0.040 0.000 | 0.60 | O4 | 1.85 |

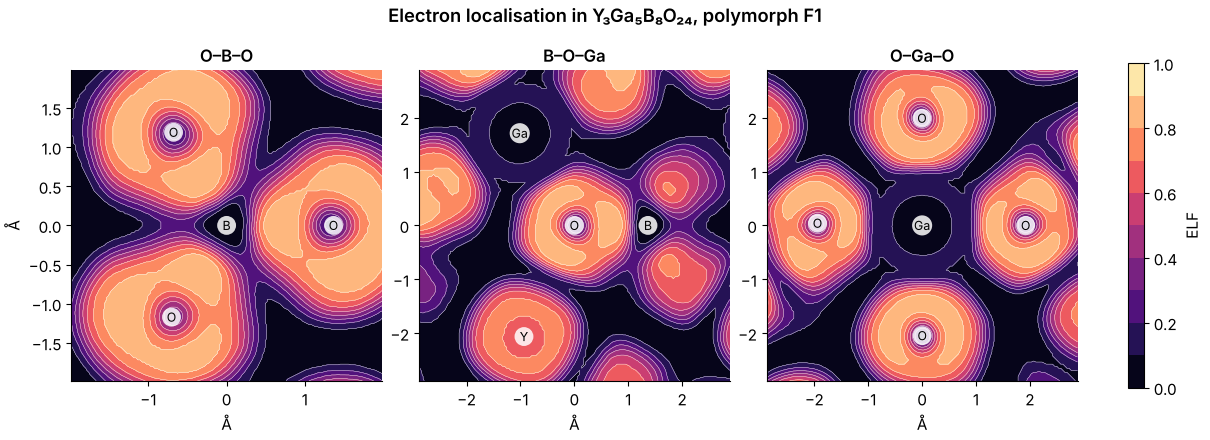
The electron localisation function of the valence electrons in planes through O–B–O, B–O–Ga and O–Ga–O. Atoms within 0.35 Å of a plane are labelled, and values inside their cores mean nothing. Any specks or ragged edges where the density is low are numerical noise.

VASP averages an electron's electrostatic energy in the smooth density over a small sphere round each nucleus. Between atoms of one element, a lower energy tends to bind the core electrons more tightly. It isn't a core level, which also feels exchange and correlation, and the true shape of the atom's own shells inside its sphere. So calculated core levels can split by more or less. These are VASP's values in eV, with the atoms in order of atomic number.

```
 average (electrostatic) potential at core
       1 -28.6938       2 -28.7679       3 -28.7679       4 -28.6938       5 -28.6277
       6 -28.7062       7 -28.7062       8 -28.6277       9-118.7444      10-118.7868
      11-118.8149      12-118.7446      13-118.6607      14-118.7281      15-118.7446
      16-118.8149      17-118.8877      18-118.7053      19-118.7868      20-118.7444
      21-118.6143      22-118.8120      23-118.5736      24-118.8078      25-118.7053
      26-118.8877      27-118.8078      28-118.5736      29-118.7281      30-118.6607
      31-118.8120      32-118.6143      33-115.1456      34-115.2077      35-115.2077
      36-115.1456      37-115.6122      38 -38.0670      39 -38.4839      40 -38.2373
```

| Site | Energy at the core (eV) | Below the element's mean (eV) | Madelung potential of the Bader charges (V) | Of the nominal charges (V) |
| --- | --- | --- | --- | --- |
| Y1 | -38.067 | -0.20 | -22.49 | -29.53 |
| Y2 | -38.484 | +0.22 | -22.66 | -29.74 |
| Y3 | -38.237 | -0.03 | -22.68 | -29.73 |
| Ga1 | -115.146 | -0.12 | -25.19 | -35.38 |
| Ga2 | -115.208 | -0.06 | -25.35 | -35.66 |
| Ga3 | -115.612 | +0.35 | -24.06 | -34.00 |
| B1 | -28.694 | -0.01 | -34.65 | -44.39 |
| B2 | -28.768 | +0.07 | -34.40 | -44.07 |
| B3 | -28.628 | -0.07 | -34.75 | -44.60 |
| B4 | -28.706 | +0.01 | -34.46 | -44.17 |
| O1 | -118.744 | 0.00 | +21.58 | +27.99 |
| O2 | -118.787 | +0.05 | +21.75 | +28.30 |
| O3 | -118.815 | +0.07 | +21.76 | +28.28 |
| O4 | -118.745 | 0.00 | +22.03 | +28.86 |
| O5 | -118.661 | -0.08 | +21.80 | +28.19 |
| O6 | -118.728 | -0.01 | +21.68 | +28.42 |
| O7 | -118.888 | +0.15 | +21.04 | +28.36 |
| O8 | -118.705 | -0.03 | +21.35 | +27.73 |
| O9 | -118.614 | -0.13 | +21.55 | +27.88 |
| O10 | -118.812 | +0.07 | +20.96 | +28.46 |
| O11 | -118.574 | -0.17 | +21.42 | +27.63 |
| O12 | -118.808 | +0.07 | +20.62 | +27.79 |

The Madelung potentials are Ewald sums over point charges at the other nuclei. A higher one binds electrons more tightly, but it leaves out the atom's own charge and the shapes of its neighbours, so it need not follow small shifts. Their energy, E = ½ Σ qV, is -23.19 eV per atom with the Bader charges and -40.13 with the nominal ones.
